# Core-level photoemission: Zn4Cu5Si2, polymorph F1 (part 2 of 2)

Calculated with VASP (r²SCAN).

Zn4Cu5Si2 is treated as an alloy, with no charges.

## Zn8Cu5, a competing phase

```
       N       E                     dE             d eps       ncg     rms          rms(c)
DAV:  10    -0.507621621992E+03    0.71048E-04   -0.49062E-04  7040   0.211E-01    0.382E-02
DAV:  11    -0.507621671553E+03   -0.49561E-04   -0.42434E-04  9160   0.914E-02
   1 F= -.50762167E+03 E0= -.50761035E+03  d E =-.226438E-01
the core state eigenenergies are
   1-  1s  -8905.9147  2s  -1076.3750  2p   -932.0284  3s   -116.1085  3p    -72.7003

       N       E                     dE             d eps       ncg     rms          rms(c)
DAV:  13    -0.773285035909E+03    0.13574E-03   -0.66744E-05  4640   0.669E-02    0.513E-02
DAV:  14    -0.773285014070E+03    0.21840E-04   -0.30826E-05  4460   0.337E-02
   1 F= -.77328501E+03 E0= -.77326827E+03  d E =-.334807E-01
```

VASP's list of core levels for the supercell without the hole has it at -932.0284 eV, and that run has its Fermi level at 4.9153 eV. So the hole adds (-773.268) − (-507.610) + (-932.028) − (4.915) = -1202.602 eV to the level's depth.

A hole in Cu2's 2p shell, on a 4×4×4 mesh. The settings with the hole are below, and then the last cycles without it and with it.

```
ENCUT = 450
LREAL = Auto
NBANDS = 326
ISMEAR = 0
SIGMA = 0.1
METAGGA = R2SCAN
ICORELEVEL = 2
CLNT = 1
CLN = 2
CLL = 1
CLZ = 1
NELECT = 605.0

       N       E                     dE             d eps       ncg     rms          rms(c)
DAV:   9    -0.507614832531E+03    0.10825E-03   -0.75842E-04 13168   0.224E-01    0.412E-02
DAV:  10    -0.507614816322E+03    0.16209E-04   -0.22606E-04 11592   0.999E-02
   1 F= -.50761482E+03 E0= -.50760351E+03  d E =-.226112E-01
the core state eigenenergies are
   1-  1s  -8905.6729  2s  -1076.1045  2p   -931.7597  3s   -115.8775  3p    -72.4725

       N       E                     dE             d eps       ncg     rms          rms(c)
DAV:  14    -0.773505733743E+03    0.54169E-04   -0.24063E-05  7284   0.372E-02    0.888E-02
DAV:  15    -0.773505772190E+03   -0.38448E-04   -0.13569E-05  7260   0.244E-02
   1 F= -.77350577E+03 E0= -.77348865E+03  d E =-.342477E-01
```

VASP's list of core levels for the supercell without the hole has it at -931.7597 eV, and that run has its Fermi level at 4.9151 eV. So the hole adds (-773.489) − (-507.604) + (-931.760) − (4.915) = -1202.560 eV to the level's depth.

A hole in Zn1's 2p shell, on a 4×4×4 mesh. The settings with the hole are below, and then the last cycles without it and with it.

```
ENCUT = 450
LREAL = Auto
NBANDS = 326
ISMEAR = 0
SIGMA = 0.1
METAGGA = R2SCAN
ICORELEVEL = 2
CLNT = 2
CLN = 2
CLL = 1
CLZ = 1
NELECT = 605.0

       N       E                     dE             d eps       ncg     rms          rms(c)
DAV:   9    -0.507583680994E+03    0.76971E-04   -0.33657E-04  7688   0.174E-01    0.212E-02
DAV:  10    -0.507583678775E+03    0.22194E-05   -0.54251E-05  4544   0.111E-01
   1 F= -.50758368E+03 E0= -.50757236E+03  d E =-.226278E-01
the core state eigenenergies are
  21-  1s  -9581.1252  2s  -1171.3263  2p  -1018.2436  3s   -129.8024  3p    -83.1763

       N       E                     dE             d eps       ncg     rms          rms(c)
DAV:  11    -0.819215124815E+03   -0.11241E-03   -0.72424E-04 10368   0.158E-01    0.603E-02
DAV:  12    -0.819215088773E+03    0.36042E-04   -0.20197E-04  6432   0.109E-01
   1 F= -.81921509E+03 E0= -.81919921E+03  d E =-.317544E-01
```

VASP's list of core levels for the supercell without the hole has it at -1018.2436 eV, and that run has its Fermi level at 5.0266 eV. So the hole adds (-819.199) − (-507.572) + (-1018.244) − (5.027) = -1334.897 eV to the level's depth.

A hole in Zn2's 2p shell, on a 4×4×4 mesh. The settings with the hole are below, and then the last cycles without it and with it.

```
ENCUT = 450
LREAL = Auto
NBANDS = 326
ISMEAR = 0
SIGMA = 0.1
METAGGA = R2SCAN
ICORELEVEL = 2
CLNT = 2
CLN = 2
CLL = 1
CLZ = 1
NELECT = 605.0

       N       E                     dE             d eps       ncg     rms          rms(c)
DAV:   8    -0.507581770731E+03    0.39353E-04   -0.92670E-04 20104   0.289E-01    0.441E-02
DAV:   9    -0.507581765880E+03    0.48512E-05   -0.28322E-04 12360   0.208E-01
   1 F= -.50758177E+03 E0= -.50757046E+03  d E =-.226133E-01
the core state eigenenergies are
  21-  1s  -9581.1117  2s  -1171.2996  2p  -1018.2180  3s   -129.7756  3p    -83.1491

       N       E                     dE             d eps       ncg     rms          rms(c)
DAV:  12    -0.819205089383E+03    0.53048E-04   -0.14310E-04  9240   0.107E-01    0.370E-02
DAV:  13    -0.819205074293E+03    0.15090E-04   -0.26807E-04 13024   0.851E-02
   1 F= -.81920507E+03 E0= -.81918773E+03  d E =-.346963E-01
```

VASP's list of core levels for the supercell without the hole has it at -1018.2180 eV, and that run has its Fermi level at 5.0267 eV. So the hole adds (-819.188) − (-507.570) + (-1018.218) − (5.027) = -1334.862 eV to the level's depth.

| Site | Depth (eV) | Hole taken from | What it adds (eV) | Sum (eV) |
| --- | --- | --- | --- | --- |
| Cu1 | 937.210 | Cu1 | -1202.602 | -265.391 |
| Cu2 | 936.930 | Cu2 | -1202.560 | -265.630 |
| Zn1 | 1023.469 | Zn1 | -1334.897 | -311.428 |
| Zn2 | 1023.451 | Zn2 | -1334.862 | -311.411 |

## Cu4Si, a competing phase

Within 0.02 Å its space group is P213, and its cell of 20 atoms has these vectors in Å, which fix x, y and z: a₁ = (6.1296, 0.0000, 0.0000); a₂ = (0.0000, 6.1296, 0.0000); a₃ = (0.0000, 0.0000, 6.1296). Each atom's number in VASP's tables for this cell (a supercell has its own), its site and its fractional coordinates are:

```
  1 Si1   0.05926 0.05926 0.05926
  2 Si1   0.44074 0.94074 0.55926
  3 Si1   0.94074 0.55926 0.44074
  4 Si1   0.55926 0.44074 0.94074
  5 Cu1   0.12131 0.20546 0.45069
  6 Cu1   0.37869 0.79454 0.95070
  7 Cu1   0.87869 0.70546 0.04931
  8 Cu1   0.45069 0.12131 0.20546
  9 Cu1   0.62131 0.29454 0.54931
 10 Cu1   0.95070 0.37869 0.79454
 11 Cu1   0.04931 0.87869 0.70546
 12 Cu1   0.54931 0.62131 0.29454
 13 Cu1   0.20546 0.45069 0.12131
 14 Cu1   0.70546 0.04931 0.87869
 15 Cu1   0.29454 0.54931 0.62131
 16 Cu1   0.79454 0.95070 0.37869
 17 Cu2   0.68744 0.68744 0.68744
 18 Cu2   0.81256 0.31256 0.18744
 19 Cu2   0.31256 0.18744 0.81256
 20 Cu2   0.18744 0.81256 0.31256
```

| Site | Atoms in the cell | Neighbours (within 1.2 times either atom's nearest, as they are or scaled by covalent radii, with no atom but hydrogen between; a cation among anions lists only those) |
| --- | --- | --- |
| Si1 | 4 | 12 Cu at 2.31–2.63 Å |
| Cu1 | 12 | 3 Si at 2.44–2.63 Å; 9 Cu at 2.51–2.58 Å |
| Cu2 | 4 | 3 Si at 2.31 Å; 9 Cu at 2.51–2.58 Å |

The ground state in r²SCAN, on a 6×6×6 mesh, where the Fermi level is at 7.2865 eV. Its core levels, by atom, are:

```
       N       E                     dE             d eps       ncg     rms          rms(c)
DAV:  11    -0.210615969380E+03    0.16307E-05   -0.25830E-05  5576   0.569E-02
   1 F= -.21061597E+03 E0= -.21061000E+03  d E =-.119404E-01

the core state eigenenergies are
   1-  1s  -1800.7393  2s   -135.5090  2p    -91.1529
   2-  1s  -1800.7393  2s   -135.5090  2p    -91.1529
   3-  1s  -1800.7393  2s   -135.5090  2p    -91.1529
   4-  1s  -1800.7393  2s   -135.5090  2p    -91.1529
   5-  1s  -8903.5499  2s  -1073.9933  2p   -929.6466  3s   -113.8027  3p    -70.4006
   6-  1s  -8903.5499  2s  -1073.9933  2p   -929.6466  3s   -113.8027  3p    -70.4006
   7-  1s  -8903.5499  2s  -1073.9933  2p   -929.6466  3s   -113.8027  3p    -70.4006
   8-  1s  -8903.5499  2s  -1073.9933  2p   -929.6466  3s   -113.8027  3p    -70.4006
   9-  1s  -8903.5499  2s  -1073.9933  2p   -929.6466  3s   -113.8027  3p    -70.4006
  10-  1s  -8903.5499  2s  -1073.9933  2p   -929.6466  3s   -113.8027  3p    -70.4006
  11-  1s  -8903.5499  2s  -1073.9933  2p   -929.6466  3s   -113.8027  3p    -70.4006
  12-  1s  -8903.5499  2s  -1073.9933  2p   -929.6466  3s   -113.8027  3p    -70.4006
  13-  1s  -8903.5499  2s  -1073.9933  2p   -929.6466  3s   -113.8027  3p    -70.4006
  14-  1s  -8903.5499  2s  -1073.9933  2p   -929.6466  3s   -113.8027  3p    -70.4006
  15-  1s  -8903.5499  2s  -1073.9933  2p   -929.6466  3s   -113.8027  3p    -70.4006
  16-  1s  -8903.5499  2s  -1073.9933  2p   -929.6466  3s   -113.8027  3p    -70.4006
  17-  1s  -8904.2661  2s  -1074.8129  2p   -930.4600  3s   -114.4898  3p    -71.0785
  18-  1s  -8904.2661  2s  -1074.8129  2p   -930.4600  3s   -114.4898  3p    -71.0785
  19-  1s  -8904.2661  2s  -1074.8129  2p   -930.4600  3s   -114.4898  3p    -71.0785
  20-  1s  -8904.2661  2s  -1074.8129  2p   -930.4600  3s   -114.4898  3p    -71.0785
```

The ground state in LAK, on a 6×6×6 mesh, where the Fermi level is at 7.6285 eV. Its core levels, by atom, are:

```
       N       E                     dE             d eps       ncg     rms          rms(c)
DAV:  13     0.163823534010E+03   -0.22695E-05   -0.21417E-06  3352   0.105E-02
   1 F= 0.16382353E+03 E0= 0.16382963E+03  d E =-.121917E-01

the core state eigenenergies are
   1-  1s  -1803.2929  2s   -137.2791  2p    -92.5629
   2-  1s  -1803.2929  2s   -137.2791  2p    -92.5629
   3-  1s  -1803.2929  2s   -137.2791  2p    -92.5629
   4-  1s  -1803.2929  2s   -137.2791  2p    -92.5629
   5-  1s  -8914.4219  2s  -1078.8383  2p   -935.2077  3s   -116.0793  3p    -72.3045
   6-  1s  -8914.4219  2s  -1078.8383  2p   -935.2077  3s   -116.0793  3p    -72.3045
   7-  1s  -8914.4219  2s  -1078.8383  2p   -935.2077  3s   -116.0793  3p    -72.3045
   8-  1s  -8914.4219  2s  -1078.8383  2p   -935.2077  3s   -116.0793  3p    -72.3045
   9-  1s  -8914.4219  2s  -1078.8383  2p   -935.2077  3s   -116.0793  3p    -72.3045
  10-  1s  -8914.4219  2s  -1078.8383  2p   -935.2077  3s   -116.0793  3p    -72.3045
  11-  1s  -8914.4219  2s  -1078.8383  2p   -935.2077  3s   -116.0793  3p    -72.3045
  12-  1s  -8914.4219  2s  -1078.8383  2p   -935.2077  3s   -116.0793  3p    -72.3045
  13-  1s  -8914.4219  2s  -1078.8383  2p   -935.2077  3s   -116.0793  3p    -72.3045
  14-  1s  -8914.4219  2s  -1078.8383  2p   -935.2077  3s   -116.0793  3p    -72.3045
  15-  1s  -8914.4219  2s  -1078.8383  2p   -935.2077  3s   -116.0793  3p    -72.3045
  16-  1s  -8914.4219  2s  -1078.8383  2p   -935.2077  3s   -116.0793  3p    -72.3045
  17-  1s  -8915.0932  2s  -1079.6056  2p   -935.9708  3s   -116.7511  3p    -72.9655
  18-  1s  -8915.0932  2s  -1079.6056  2p   -935.9708  3s   -116.7511  3p    -72.9655
  19-  1s  -8915.0932  2s  -1079.6056  2p   -935.9708  3s   -116.7511  3p    -72.9655
  20-  1s  -8915.0932  2s  -1079.6056  2p   -935.9708  3s   -116.7511  3p    -72.9655
```

A level's depth is the Fermi level less its own energy:

| Site | Shell | Depth in r²SCAN (eV) | Depth in LAK (eV) |
| --- | --- | --- | --- |
| Si1 | 2p | 98.439 | 100.191 |
| Cu1 | 2p | 936.933 | 942.836 |
| Cu2 | 2p | 937.747 | 943.599 |

Its holes are made in a supercell of 40 atoms, in which a hole's images lie at least 8.7 Å away. It has no gap, so the electron stays in the cell, at the Fermi level.

A hole in Si1's 2p shell, on a 5×5×5 mesh. The settings with the hole are below, and then the last cycles without it and with it.

```
ENCUT = 450
LREAL = Auto
NBANDS = 210
ISMEAR = 0
SIGMA = 0.1
METAGGA = R2SCAN
ICORELEVEL = 2
CLNT = 1
CLN = 2
CLL = 1
CLZ = 1
NELECT = 385.0

       N       E                     dE             d eps       ncg     rms          rms(c)
DAV:  10    -0.419713956559E+03    0.12806E-04   -0.11860E-03 17064   0.335E-01    0.212E-02
DAV:  11    -0.419713985181E+03   -0.28622E-04   -0.38301E-04  9934   0.287E-01
   1 F= -.41971399E+03 E0= -.41969359E+03  d E =-.407891E-01
the core state eigenenergies are
   1-  1s  -1798.7853  2s   -133.5624  2p    -89.2059

       N       E                     dE             d eps       ncg     rms          rms(c)
DAV:  11    -0.436386149326E+03    0.43652E-04   -0.27336E-04  9134   0.856E-02    0.248E-02
DAV:  12    -0.436386159578E+03   -0.10252E-04   -0.95421E-05  5480   0.131E-01
   1 F= -.43638616E+03 E0= -.43636952E+03  d E =-.332807E-01
```

VASP's list of core levels for the supercell without the hole has it at -89.2059 eV, and that run has its Fermi level at 9.2564 eV. So the hole adds (-436.370) − (-419.694) + (-89.206) − (9.256) = -115.138 eV to the level's depth.

A hole in Cu1's 2p shell, on a 5×5×5 mesh. The settings with the hole are below, and then the last cycles without it and with it.

```
ENCUT = 450
LREAL = Auto
NBANDS = 210
ISMEAR = 0
SIGMA = 0.1
METAGGA = R2SCAN
ICORELEVEL = 2
CLNT = 2
CLN = 2
CLL = 1
CLZ = 1
NELECT = 385.0

       N       E                     dE             d eps       ncg     rms          rms(c)
DAV:  12    -0.419751002642E+03    0.67803E-04   -0.44845E-04 29224   0.180E-01    0.262E-02
DAV:  13    -0.419750995265E+03    0.73769E-05   -0.18604E-04 21028   0.177E-01
   1 F= -.41975100E+03 E0= -.41973060E+03  d E =-.407906E-01
the core state eigenenergies are
   9-  1s  -8901.6550  2s  -1072.0978  2p   -927.7512  3s   -111.9053  3p    -68.5034

       N       E                     dE             d eps       ncg     rms          rms(c)
DAV:  15    -0.685568342558E+03    0.56883E-04   -0.47151E-05 14944   0.539E-02    0.827E-02
DAV:  16    -0.685568352147E+03   -0.95892E-05   -0.15596E-05 14372   0.238E-02
   1 F= -.68556835E+03 E0= -.68555241E+03  d E =-.318793E-01
```

VASP's list of core levels for the supercell without the hole has it at -927.7512 eV, and that run has its Fermi level at 9.2146 eV. So the hole adds (-685.552) − (-419.731) + (-927.751) − (9.215) = -1202.788 eV to the level's depth.

A hole in Cu2's 2p shell, on a 5×5×5 mesh. The settings with the hole are below, and then the last cycles without it and with it.

```
ENCUT = 450
LREAL = Auto
NBANDS = 210
ISMEAR = 0
SIGMA = 0.1
METAGGA = R2SCAN
ICORELEVEL = 2
CLNT = 2
CLN = 2
CLL = 1
CLZ = 1
NELECT = 385.0

       N       E                     dE             d eps       ncg     rms          rms(c)
DAV:  12    -0.419767032032E+03    0.20471E-04   -0.93188E-04 12582   0.217E-01    0.504E-02
DAV:  13    -0.419767010914E+03    0.21118E-04   -0.21408E-04  8318   0.183E-01
   1 F= -.41976701E+03 E0= -.41974663E+03  d E =-.407708E-01
the core state eigenenergies are
   9-  1s  -8902.3740  2s  -1072.9198  2p   -928.5671  3s   -112.5929  3p    -69.1817

       N       E                     dE             d eps       ncg     rms          rms(c)
DAV:  11    -0.684924729832E+03    0.99215E-04   -0.12343E-03 10952   0.391E-01    0.428E-01
DAV:  12    -0.684924764501E+03   -0.34669E-04   -0.29771E-04  6936   0.157E-01
   1 F= -.68492476E+03 E0= -.68490960E+03  d E =-.303341E-01
```

VASP's list of core levels for the supercell without the hole has it at -928.5671 eV, and that run has its Fermi level at 9.2147 eV. So the hole adds (-684.910) − (-419.747) + (-928.567) − (9.215) = -1202.945 eV to the level's depth.

| Site | Depth (eV) | Hole taken from | What it adds (eV) | Sum (eV) |
| --- | --- | --- | --- | --- |
| Si1 | 98.439 | Si1 | -115.138 | -16.699 |
| Cu1 | 936.933 | Cu1 | -1202.788 | -265.855 |
| Cu2 | 937.747 | Cu2 | -1202.945 | -265.198 |

## Si, a competing phase

Within 0.02 Å its space group is Fd-3m, and its cell of 2 atoms has these vectors in Å, which fix x, y and z: a₁ = (0.0000, 2.7163, 2.7163); a₂ = (2.7163, 0.0000, 2.7163); a₃ = (2.7163, 2.7163, 0.0000). Each atom's number in VASP's tables for this cell (a supercell has its own), its site and its fractional coordinates are:

```
  1 Si1   0.25000 0.25000 0.25000
  2 Si1   0.00000 0.00000 0.00000
```

| Site | Atoms in the cell | Neighbours (within 1.2 times either atom's nearest, as they are or scaled by covalent radii, with no atom but hydrogen between; a cation among anions lists only those) |
| --- | --- | --- |
| Si1 | 2 | 4 Si at 2.35 Å |

The ground state in r²SCAN, on a 7×7×7 mesh, where the highest filled level is at 5.3669 and the lowest empty one at 6.1351 eV. Its core levels, by atom, are:

```
       N       E                     dE             d eps       ncg     rms          rms(c)
DAV:   6    -0.175338130736E+02   -0.14986E-06   -0.16841E-08   864   0.744E-04
   1 F= -.17533813E+02 E0= -.17533813E+02  d E =-.201373E-13

the core state eigenenergies are
   1-  1s  -1801.2410  2s   -136.2742  2p    -91.9037
   2-  1s  -1801.2410  2s   -136.2742  2p    -91.9037
```

The ground state in LAK, on a 7×7×7 mesh, where the highest filled level is at 5.3642 and the lowest empty one at 6.4910 eV. Its core levels, by atom, are:

```
       N       E                     dE             d eps       ncg     rms          rms(c)
DAV:   8    -0.861233444967E+01    0.30324E-06   -0.11174E-08   752   0.540E-04
   1 F= -.86123344E+01 E0= -.86123344E+01  d E =-.345759E-22

the core state eigenenergies are
   1-  1s  -1804.0701  2s   -138.2599  2p    -93.5338
   2-  1s  -1804.0701  2s   -138.2599  2p    -93.5338
```

A level's depth is the highest filled level less its own energy:

| Site | Shell | Depth in r²SCAN (eV) | Depth in LAK (eV) |
| --- | --- | --- | --- |
| Si1 | 2p | 97.271 | 98.898 |

Its holes are made in a supercell of 26 atoms, in which a hole's images lie at least 8.6 Å away. The electron leaves the cell, whose charge a uniform background cancels.

The charge's images are screened by the electrons' permittivity, which r²SCAN gives, for independent particles and at zero frequency, as:

```
  frequency dependent      REAL DIELECTRIC FUNCTION (independent particle, no local field effects) density-density
     E(ev)        X           Y           Z          XY          YZ          ZX
  --------------------------------------------------------------------------------------------------------------
    0.000000   12.029991   12.029991   12.029991    0.000000    0.000000   -0.000000
```

With it, Ewald's sum for a point charge in this supercell gives 0.215 eV, which the images have taken off the hole's energy and is added back.

A hole in Si1's 2p shell, on a 3×3×3 mesh. The settings with the hole are below, and then the last cycles without it and with it.

```
ENCUT = 450
LREAL = Auto
NBANDS = 60
ISMEAR = 0
SIGMA = 0.03
METAGGA = R2SCAN
ICORELEVEL = 2
CLNT = 1
CLN = 2
CLL = 1
CLZ = 1
NELECT = 104.0

       N       E                     dE             d eps       ncg     rms          rms(c)
DAV:   4    -0.228162481695E+03   -0.53402E-03   -0.20225E-04   888   0.635E-02    0.685E-02
DAV:   5    -0.228162472070E+03    0.96251E-05   -0.19419E-05   536   0.220E-02
   1 F= -.22816247E+03 E0= -.22816247E+03  d E =-.639517E-14
the core state eigenenergies are
   1-  1s  -1800.8953  2s   -135.9271  2p    -91.5567

       N       E                     dE             d eps       ncg     rms          rms(c)
DAV:  11    -0.251638326725E+03   -0.13767E-04   -0.27561E-04   916   0.598E-02    0.183E-02
DAV:  12    -0.251638323421E+03    0.33034E-05   -0.10624E-04   656   0.371E-02
   1 F= -.25163832E+03 E0= -.25163832E+03  d E =-.163541E-16
```

VASP's list of core levels for the supercell without the hole has it at -91.5567 eV. So the hole adds (-251.638) − (-228.162) + (-91.557) + 0.215 = -114.818 eV to the level's depth.

| Site | Depth (eV) | Hole taken from | What it adds (eV) | Sum (eV) |
| --- | --- | --- | --- | --- |
| Si1 | 97.271 | Si1 | -114.818 | -17.547 |

## Shifts

The mean of Si's sums in Cu4Si, weighted by atoms, is -16.699 eV. So Si1's line lies at -16.895 − (-16.699) = -0.20 eV from it. The column without the hole is the same difference of the depths alone, and the error bar is how much that changes in LAK.

| Element | Reference | Mean of its sums (eV) |
| --- | --- | --- |
| Si | Cu4Si | -16.699 |
| Cu | Zn8Cu5 | -265.534 |
| Zn | Zn8Cu5 | -311.415 |

| Line | Phase | Site | Atoms | Reference | Shift (eV) | That shell's level, without the hole (eV) | Own hole |
| --- | --- | --- | --- | --- | --- | --- | --- |
| Si 2p | F1-1 | Si1 | 2 | Cu4Si | -0.20 ± 0.01 | -0.05 | yes |
| Si 2p | F1-1 | Si2 | 2 | Cu4Si | -0.25 ± 0.01 | -0.07 | yes |
| Si 2p | Si | Si1 | 2 | Cu4Si | -0.85 ± 0.12 | -1.17 | yes |
| Cu 2p | F1-1 | Cu1 | 4 | Zn8Cu5 | +0.13 ± 0.04 | +0.38 | yes |
| Cu 2p | F1-1 | Cu2 | 2 | Zn8Cu5 | +0.19 ± 0.05 | +0.46 | yes |
| Cu 2p | F1-1 | Cu3 | 4 | Zn8Cu5 | +0.02 ± 0.04 | +0.27 | no |
| Cu 2p | Zn8Cu5 | Cu1 | 4 | Zn8Cu5 | +0.14 ± <0.01 | +0.17 | yes |
| Cu 2p | Zn8Cu5 | Cu2 | 6 | Zn8Cu5 | -0.10 ± <0.01 | -0.11 | yes |
| Cu 2p | Cu4Si | Cu1 | 12 | Zn8Cu5 | -0.32 ± 0.03 | -0.11 | yes |
| Cu 2p | Cu4Si | Cu2 | 4 | Zn8Cu5 | +0.34 ± 0.08 | +0.70 | yes |
| Zn 2p | F1-1 | Zn1 | 2 | Zn8Cu5 | +0.07 ± <0.01 | +0.18 | yes |
| Zn 2p | F1-1 | Zn2 | 2 | Zn8Cu5 | +0.03 ± <0.01 | +0.15 | no |
| Zn 2p | F1-1 | Zn3 | 2 | Zn8Cu5 | -0.11 ± 0.02 | +0.08 | yes |
| Zn 2p | F1-1 | Zn4 | 2 | Zn8Cu5 | -0.16 ± <0.01 | +0.04 | no |
| Zn 2p | Zn8Cu5 | Zn1 | 4 | Zn8Cu5 | -0.01 ± 0.01 | +0.01 | yes |
| Zn 2p | Zn8Cu5 | Zn2 | 12 | Zn8Cu5 | +0.00 ± <0.01 | +0.00 | yes |

The spacing of two elements' lines needs no valence top, and no correction for images while both holes stay compact, so its change from a competing phase is the surer mark. Its error bar is how much the same change, taken from the depths alone, differs in LAK.

| Lines | Phase | Competing phase | Difference of the mean sums (eV) | The same in the competing phase (eV) | Change (eV) |
| --- | --- | --- | --- | --- | --- |
| Cu 2p − Si 2p | F1-1 | Cu4Si | -248.511 | -248.992 | +0.48 ± 0.01 |
| Zn 2p − Cu 2p | F1-1 | Zn8Cu5 | -46.024 | -45.881 | -0.14 ± 0.04 |

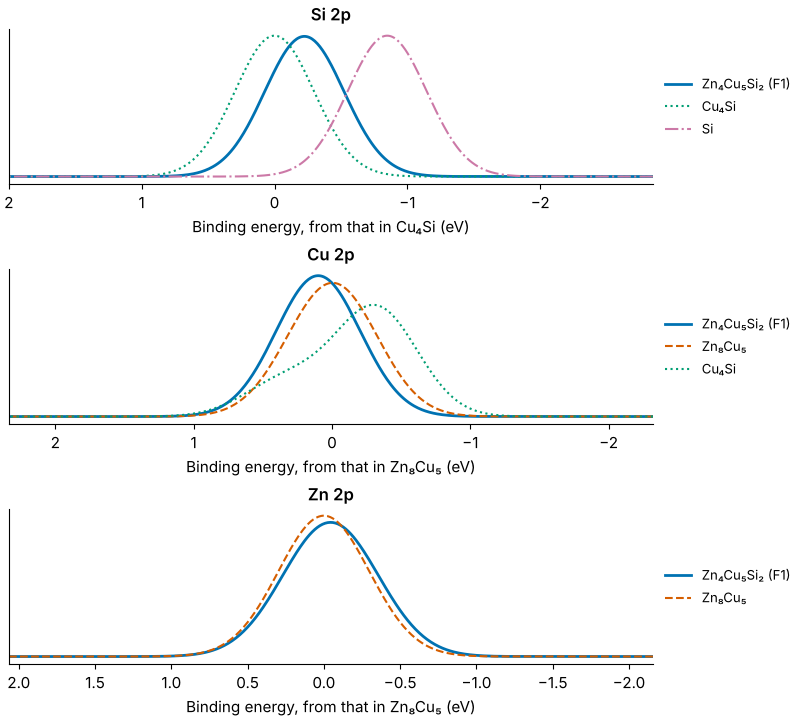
The core-level photoemission lines of Zn4Cu5Si2 (F1) and of its competing phases, with a core hole, in r²SCAN. Each crystal's energies are counted from its own valence top, or Fermi level if it has no gap, so unless both are metals, an offset between two crystals' lines includes the difference between those zeros. Each panel's zero is the mean line of the phase that its axis names. Lines are drawn 0.7 eV wide, without spin–orbit partners or satellites.

## Wall times

Each is the whole time from the start to the converged result. Like runs can differ several times over from one machine to another.

```
VASP, r²SCAN, core levels, Zn4Cu5Si2 (F1-1), 22 atoms, 500 eV, 6×6×4 k-points: 8.6 min on 16 virtual CPU cores (Intel(R) Xeon(R) Processor @ 2.80GHz)
VASP, LAK, core levels, Zn4Cu5Si2 (F1-1), 22 atoms, 500 eV, 6×6×4 k-points: 9.7 min on 16 virtual CPU cores (AMD EPYC)
VASP, r²SCAN, ground state and a hole in Si1's 2p, Zn4Cu5Si2 (F1-1), 88 atoms, 450 eV, 4×4×4 k-points: 27.6 min on 60 virtual CPU cores (AMD EPYC)
VASP, r²SCAN, ground state and a hole in Si2's 2p, Zn4Cu5Si2 (F1-1), 88 atoms, 450 eV, 4×4×4 k-points: 44.0 min on 60 virtual CPU cores (AMD EPYC)
VASP, r²SCAN, ground state and a hole in Cu1's 2p, Zn4Cu5Si2 (F1-1), 88 atoms, 450 eV, 4×4×4 k-points: 34.3 min on 60 virtual CPU cores (AMD EPYC)
VASP, r²SCAN, ground state and a hole in Cu2's 2p, Zn4Cu5Si2 (F1-1), 88 atoms, 450 eV, 4×4×4 k-points: 32.0 min on 60 virtual CPU cores (AMD EPYC)
VASP, r²SCAN, ground state and a hole in Zn1's 2p, Zn4Cu5Si2 (F1-1), 88 atoms, 450 eV, 4×4×4 k-points: 64.0 min on 60 virtual CPU cores (AMD EPYC)
VASP, r²SCAN, ground state and a hole in Zn3's 2p, Zn4Cu5Si2 (F1-1), 88 atoms, 450 eV, 4×4×4 k-points: 31.4 min on 60 virtual CPU cores (AMD EPYC)
VASP, r²SCAN, core levels, Zn8Cu5, 26 atoms, 500 eV, 6×6×6 k-points: 3.7 min on 16 virtual CPU cores (AMD EPYC)
VASP, LAK, core levels, Zn8Cu5, 26 atoms, 500 eV, 6×6×6 k-points: 5.0 min on 16 virtual CPU cores (AMD EPYC)
VASP, r²SCAN, ground state and a hole in Cu1's 2p, Zn8Cu5, 52 atoms, 450 eV, 4×4×4 k-points: 18.1 min on 16 virtual CPU cores (AMD EPYC)
VASP, r²SCAN, ground state and a hole in Cu2's 2p, Zn8Cu5, 52 atoms, 450 eV, 4×4×4 k-points: 20.9 min on 16 virtual CPU cores (AMD EPYC)
VASP, r²SCAN, ground state and a hole in Zn1's 2p, Zn8Cu5, 52 atoms, 450 eV, 4×4×4 k-points: 11.4 min on 16 virtual CPU cores (Intel(R) Xeon(R) Processor)
VASP, r²SCAN, ground state and a hole in Zn2's 2p, Zn8Cu5, 52 atoms, 450 eV, 4×4×4 k-points: 25.9 min on 16 virtual CPU cores (AMD EPYC)
VASP, r²SCAN, core levels, Cu4Si, 20 atoms, 500 eV, 6×6×6 k-points: 2.7 min on 16 virtual CPU cores (AMD EPYC)
VASP, LAK, core levels, Cu4Si, 20 atoms, 500 eV, 6×6×6 k-points: 2.4 min on 16 virtual CPU cores (AMD EPYC)
VASP, r²SCAN, ground state and a hole in Si1's 2p, Cu4Si, 40 atoms, 450 eV, 5×5×5 k-points: 10.8 min on 16 virtual CPU cores (AMD EPYC)
VASP, r²SCAN, ground state and a hole in Cu1's 2p, Cu4Si, 40 atoms, 450 eV, 5×5×5 k-points: 43.6 min on 16 virtual CPU cores (AMD EPYC)
VASP, r²SCAN, ground state and a hole in Cu2's 2p, Cu4Si, 40 atoms, 450 eV, 5×5×5 k-points: 14.1 min on 16 virtual CPU cores (AMD EPYC)
VASP, r²SCAN, core levels, Si, 2 atoms, 500 eV, 7×7×7 k-points: 0.12 min on 16 virtual CPU cores (AMD EPYC)
VASP, LAK, core levels, Si, 2 atoms, 500 eV, 7×7×7 k-points: 0.17 min on 16 virtual CPU cores (AMD EPYC)
VASP, r²SCAN, permittivity, Si, 2 atoms, 450 eV, 11×11×11 k-points: 0.13 min on 16 virtual CPU cores (AMD EPYC)
VASP, r²SCAN, ground state and a hole in Si1's 2p, Si, 26 atoms, 450 eV, 3×3×3 k-points: 2.1 min on 16 virtual CPU cores (AMD EPYC)
```

Further known sources of error: a numerical error that none of the above covers.
